# The statistical mechanics of Zn5Fe5Co5Br24O3

The nominal charges in Zn5Fe5Co5Br24O3 are Zn +2, Fe +2, Co +2, Br -1 and O -2. This works out the orderings within each of its polymorphs, which polymorph is lowest at each temperature, and whether it would split into other compounds. These energies come from a learned interatomic potential, not from DFT, and are for static structures at zero pressure. Heights are in meV per atom above the lowest state that the search found. A structure is given by its space group, its conventional cell in Å and degrees, and one atom of each site, with its Wyckoff position and fractional coordinates. Wave vectors and meshes refer to the primitive cell that was calculated, which isn't always the one printed. An atom's neighbours are those within 1.2 times the distance of its nearest, with each distance scaled by the two atoms' covalent radii, and any within the sum of those radii.

## Exchanges

The energy in eV to exchange two atoms and relax, from the cheapest to the dearest exchange tried:
In S1, in a cell of 42 atoms: O with Br, 0.79 to 3.06; Fe with Co, 0.00 to 0.21; Fe with Zn, 0.11 to 0.24; Co with Zn, 0.13 to 0.23.
In S185, in a cell of 42 atoms: O with Br, 0.80 to 2.41; Fe with Co, 0.00 to 0.20; Fe with Zn, 0.01 to 0.23; Co with Zn, 0.15 to 0.22.
In S278, in a cell of 42 atoms: O with Br, 1.13 to 3.09; Fe with Co, 0.00 to 0.21; Fe with Zn, 0.02 to 0.32; Co with Zn, 0.13 to 0.24.
In S3617, in a cell of 42 atoms: O with Br, -0.60 to 3.19; Fe with Co, -0.17 to 0.21; Fe with Zn, -0.39 to 0.12; Co with Zn, -0.48 to 0.27.

## Framework F1

Framework F1 was taken from state S1. In its cell of 42 atoms, Fe, Co and Zn share sites, which gives 756756 arrangements. With the shared sites taken as alike it has space group P1, and 1 symmetry operations map the cell on itself. 4082 distinct ones were relaxed. A lattice cluster expansion proposed most of them, by importance sampling, but every energy is the potential's own.

At 300 K, kT = 0.02585 eV. For F1, the 10 largest terms g exp(−ΔE/kT), with ΔE in eV for the cell of 42 atoms above its lowest ordering, and g the number of arrangements that an ordering stands for:
7.819 × exp(−0.0250/0.02585) = 2.969
5.245 × exp(−0.0195/0.02585) = 2.464
6.807 × exp(−0.0321/0.02585) = 1.967
6.524 × exp(−0.0327/0.02585) = 1.84
6.126 × exp(−0.0329/0.02585) = 1.717
4.856 × exp(−0.0269/0.02585) = 1.717
6.062 × exp(−0.0326/0.02585) = 1.716
5.2 × exp(−0.0288/0.02585) = 1.706
4.543 × exp(−0.0269/0.02585) = 1.606
4.46 × exp(−0.0267/0.02585) = 1.587
The other 4072 orderings add 300.5.
Z = 319.8, so F = −kT ln Z = -0.1491 eV for the cell, or -3.55 meV/atom. The mean ΔE is 0.0306 eV, so S = ln Z + ⟨ΔE⟩/kT = 5.768 + 1.184 = 6.952 k for the cell, against ln 756756 = 13.537 k for a random arrangement.

At 900 K, kT = 0.07756 eV. For F1, the 10 largest terms g exp(−ΔE/kT), with ΔE in eV for the cell of 42 atoms above its lowest ordering, and g the number of arrangements that an ordering stands for:
144.5 × exp(−0.2152/0.07756) = 9.004
136.3 × exp(−0.2118/0.07756) = 8.883
59.61 × exp(−0.1583/0.07756) = 7.747
94.93 × exp(−0.2009/0.07756) = 7.116
16.84 × exp(−0.0778/0.07756) = 6.174
28.63 × exp(−0.1224/0.07756) = 5.905
7.819 × exp(−0.0250/0.07756) = 5.662
55.81 × exp(−0.1802/0.07756) = 5.467
55.73 × exp(−0.1811/0.07756) = 5.392
268 × exp(−0.3071/0.07756) = 5.112
The other 4072 orderings add 3303.
Z = 3370, so F = −kT ln Z = -0.6300 eV for the cell, or -15.00 meV/atom. The mean ΔE is 0.2463 eV, so S = ln Z + ⟨ΔE⟩/kT = 8.123 + 3.175 = 11.298 k for the cell, against ln 756756 = 13.537 k for a random arrangement.

For F1 against temperature: the mean energy and the free energy of the arrangements (meV/atom above the lowest state, without vibrations), their entropy and heat capacity (k per atom), the lowest ordering's share, and the Warren–Cowley parameters of nearest shared sites (Fe-Co, Fe-Zn, Co-Zn), which are negative where unlike neighbours are commoner than by chance. Where the atoms' sizes differ much, that shell can miss the longer bonds, and since the parameters are normalised by the overall composition they can then pass their usual bounds. An ordering's symmetry copies count as arrangements here. A random arrangement's entropy is 0.322 k per atom.
100 K: E +0.3, F -0.9, S 0.140, C 0.029, lowest 1.3%, α 1.00 -0.79 1.00; 28% rests on samples worth 101 independent ones
200 K: E +0.5, F -2.2, S 0.155, C 0.019, lowest 0.5%, α 1.00 -0.94 1.00; 43% rests on samples worth 140 independent ones
300 K: E +0.7, F -3.6, S 0.166, C 0.041, lowest 0.3%, α 0.98 -0.94 0.98; 52% rests on samples worth 187 independent ones
450 K: E +1.6, F -5.9, S 0.193, C 0.096, lowest 0.2%, α 0.90 -0.86 0.87; 65% rests on samples worth 366 independent ones
600 K: E +3.1, F -8.6, S 0.225, C 0.119, lowest 0.1%, α 0.77 -0.77 0.70; 77% rests on samples worth 663 independent ones
750 K: E +4.6, F -11.6, S 0.251, C 0.110, lowest 0.1%, α 0.65 -0.69 0.54; 86% rests on samples worth 918 independent ones
900 K: E +5.9, F -15.0, S 0.269, C 0.091, lowest under 0.05%, α 0.55 -0.63 0.40; 91% rests on samples worth 1096 independent ones
1050 K: E +6.9, F -18.6, S 0.282, C 0.074, lowest under 0.05%, α 0.47 -0.58 0.30; 94% rests on samples worth 1214 independent ones
1200 K: E +7.8, F -22.3, S 0.291, C 0.059, lowest under 0.05%, α 0.42 -0.54 0.23; 96% rests on samples worth 1284 independent ones
1500 K: E +9.0, F -29.9, S 0.302, C 0.040, lowest under 0.05%, α 0.34 -0.47 0.13; 97% rests on samples worth 1332 independent ones
1800 K: E +9.9, F -37.8, S 0.308, C 0.028, lowest under 0.05%, α 0.28 -0.42 0.07; 98% rests on samples worth 1318 independent ones

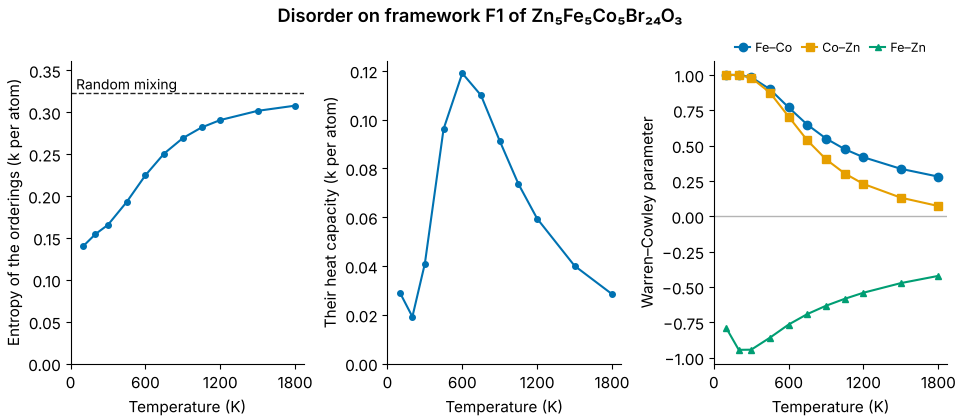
The orderings of framework F1 in equilibrium, without vibrations. Their entropy is 0.166 k per atom at 300 K and 0.269 at 900 K, against 0.322 for random mixing. A negative Warren–Cowley parameter means that unlike neighbours are commoner than by chance.

The lowest ordering of F1:
P1; a 6.453, b 6.456, c 27.630, α 86.6, β 89.0, γ 60.0
Zn 0.390 0.640 0.032
Zn 0.604 0.772 0.938
Zn 0.886 0.678 0.046
Zn 0.233 0.521 0.951
Zn 0.422 0.116 0.038
Fe 0.653 0.544 0.278
Fe 0.337 0.476 0.502
Fe 0.987 0.878 0.278
Fe 0.833 0.111 0.978
Fe 0.003 0.143 0.502
Co 0.683 0.745 0.725
Co 0.015 0.079 0.725
Co 0.670 0.810 0.502
Co 0.320 0.210 0.278
Co 0.349 0.412 0.725
Br 0.018 0.729 0.778
Br 0.648 0.226 0.225
Br 0.324 0.526 0.331
Br 0.012 0.427 0.673
Br 0.336 0.825 0.449
Br 0.004 0.794 0.556
Br 0.002 0.250 0.057
Br 0.982 0.368 0.923
Br 0.352 0.065 0.778
Br 0.986 0.555 0.225
Br 0.655 0.864 0.331
Br 0.345 0.761 0.673
Br 0.667 0.156 0.449
Br 0.343 0.125 0.556
Br 0.299 0.575 0.110
Br 0.333 0.724 0.888
Br 0.687 0.397 0.778
Br 0.316 0.896 0.225
Br 0.994 0.195 0.331
Br 0.679 0.094 0.673
Br 0.997 0.495 0.449
Br 0.674 0.464 0.556
Br 0.661 0.927 0.110
Br 0.678 0.057 0.896
O 0.054 0.774 0.998
O 0.497 0.328 0.998
O 0.561 0.799 0.007
Zn has 4 Br/O at 1.92–2.58 Å; Fe has 5 or 6 Br/O at 1.97–2.83 Å; Co has 6 Br at 2.58–2.60 Å.
Volume 23.69 Å³/atom. Energy 0.0 meV/atom.

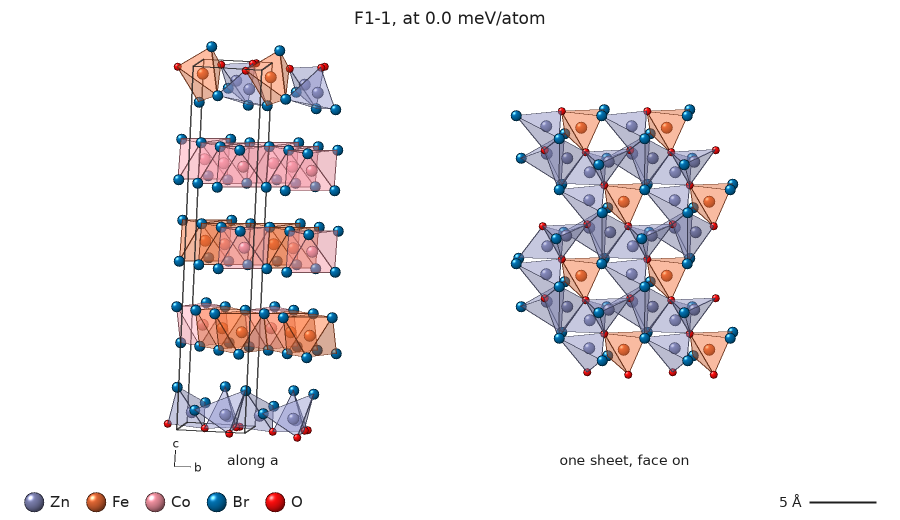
F1-1, at 0.0 meV/atom, seen along a (left) and as one sheet, face on (right), with its conventional cell outlined. Polyhedra are drawn round Zn, Fe and Co.

The special quasirandom structure of F1, relaxed:
P1; a 6.436, b 6.440, c 27.566, α 87.5, β 89.1, γ 60.3
Zn 0.000 0.854 0.497
Zn 0.991 0.901 0.274
Zn 0.667 0.521 0.497
Zn 0.376 0.966 0.971
Zn 0.877 0.454 0.960
Fe 0.670 0.810 0.722
Fe 0.334 0.187 0.497
Fe 0.852 0.051 0.024
Fe 0.336 0.477 0.722
Fe 0.279 0.250 0.053
Co 0.003 0.142 0.722
Co 0.658 0.568 0.274
Co 0.325 0.235 0.274
Co 0.594 0.623 0.062
Co 0.438 0.430 0.955
Br 0.989 0.249 0.221
Br 0.675 0.131 0.775
Br 0.332 0.154 0.669
Br 0.993 0.555 0.327
Br 0.335 0.842 0.551
Br 0.998 0.198 0.443
Br 0.009 0.752 0.946
Br 0.954 0.653 0.079
Br 0.324 0.577 0.221
Br 0.005 0.463 0.775
Br 0.671 0.484 0.669
Br 0.328 0.891 0.326
Br 0.670 0.177 0.551
Br 0.332 0.533 0.443
Br 0.335 0.150 0.894
Br 0.298 0.935 0.110
Br 0.656 0.911 0.221
Br 0.334 0.802 0.776
Br 0.002 0.823 0.669
Br 0.658 0.225 0.326
Br 0.001 0.511 0.550
Br 0.667 0.864 0.444
Br 0.691 0.424 0.888
Br 0.634 0.272 0.104
O 0.061 0.181 0.005
O 0.518 0.160 0.002
O 0.549 0.630 0.993
Zn has 4 or 6 Br/O at 1.95–2.61 Å; Fe has 5 or 6 Br/O at 1.94–2.78 Å; Co has 4 to 6 Br/O at 1.92–2.82 Å.
Volume 23.59 Å³/atom. Energy +12.5 meV/atom.

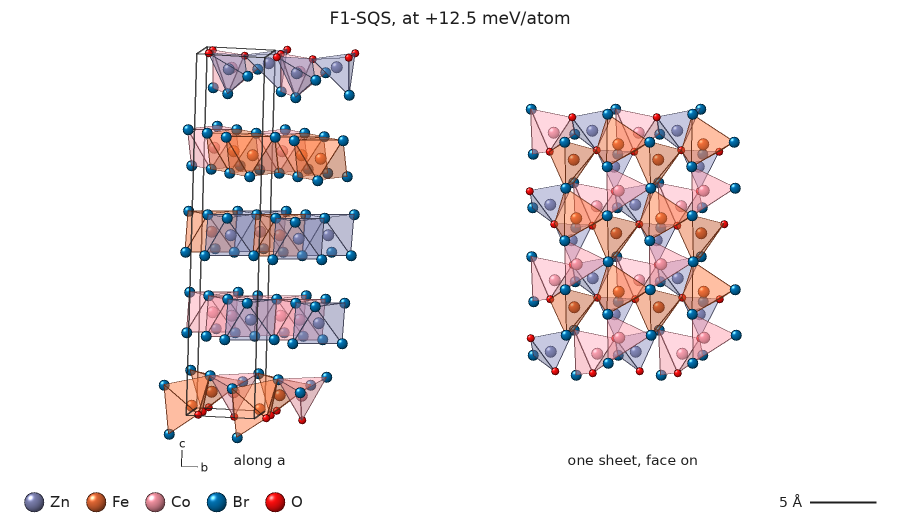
F1-SQS, at +12.5 meV/atom, seen along a (left) and as one sheet, face on (right), with its conventional cell outlined. Polyhedra are drawn round Zn, Fe and Co.

## Framework F2

Framework F2 was taken from state S185. In its cell of 42 atoms, Fe, Co and Zn share sites, which gives 756756 arrangements. With the shared sites taken as alike it has space group P1, and 1 symmetry operations map the cell on itself. 1904 distinct ones were relaxed. A lattice cluster expansion proposed most of them, by importance sampling, but every energy is the potential's own. In 7 the atoms left the framework as they relaxed.

At 300 K, kT = 0.02585 eV. For F2, the 10 largest terms g exp(−ΔE/kT), with ΔE in eV for the cell of 42 atoms above its lowest ordering, and g the number of arrangements that an ordering stands for:
16.63 × exp(−0.0063/0.02585) = 13.03
17.56 × exp(−0.0083/0.02585) = 12.73
11.98 × exp(−0.0128/0.02585) = 7.296
12.29 × exp(−0.0205/0.02585) = 5.569
13.12 × exp(−0.0226/0.02585) = 5.465
9.008 × exp(−0.0135/0.02585) = 5.347
9.053 × exp(−0.0142/0.02585) = 5.227
11.29 × exp(−0.0203/0.02585) = 5.152
9.588 × exp(−0.0165/0.02585) = 5.064
6.879 × exp(−0.0126/0.02585) = 4.225
The other 1894 orderings add 463.9.
Z = 533, so F = −kT ln Z = -0.1623 eV for the cell, or -3.86 meV/atom. The mean ΔE is 0.0297 eV, so S = ln Z + ⟨ΔE⟩/kT = 6.278 + 1.149 = 7.427 k for the cell, against ln 756756 = 13.537 k for a random arrangement.

At 900 K, kT = 0.07756 eV. For F2, the 10 largest terms g exp(−ΔE/kT), with ΔE in eV for the cell of 42 atoms above its lowest ordering, and g the number of arrangements that an ordering stands for:
143.8 × exp(−0.1260/0.07756) = 28.34
117.2 × exp(−0.1113/0.07756) = 27.92
107.6 × exp(−0.1121/0.07756) = 25.36
109.1 × exp(−0.1157/0.07756) = 24.55
198.9 × exp(−0.1633/0.07756) = 24.2
175.8 × exp(−0.1561/0.07756) = 23.5
122.3 × exp(−0.1309/0.07756) = 22.63
188.5 × exp(−0.1646/0.07756) = 22.56
188.6 × exp(−0.1655/0.07756) = 22.33
786.1 × exp(−0.2764/0.07756) = 22.27
The other 1894 orderings add 4640.
Z = 4883, so F = −kT ln Z = -0.6587 eV for the cell, or -15.68 meV/atom. The mean ΔE is 0.2199 eV, so S = ln Z + ⟨ΔE⟩/kT = 8.494 + 2.836 = 11.329 k for the cell, against ln 756756 = 13.537 k for a random arrangement.

For F2 against temperature: the mean energy and the free energy of the arrangements (meV/atom above the lowest state, without vibrations), their entropy and heat capacity (k per atom), the lowest ordering's share, and the Warren–Cowley parameters of nearest shared sites (Fe-Co, Fe-Zn, Co-Zn), which are negative where unlike neighbours are commoner than by chance. Where the atoms' sizes differ much, that shell can miss the longer bonds, and since the parameters are normalised by the overall composition they can then pass their usual bounds. An ordering's symmetry copies count as arrangements here. A random arrangement's entropy is 0.322 k per atom.
100 K: E +1.7, F +0.4, S 0.149, C 0.023, lowest 0.6%, α 1.00 -0.62 1.00; 62% rests on samples worth 46 independent ones
200 K: E +1.9, F -0.9, S 0.164, C 0.023, lowest 0.3%, α 1.00 -1.10 1.00; 72% rests on samples worth 86 independent ones
300 K: E +2.2, F -2.4, S 0.177, C 0.047, lowest 0.2%, α 0.99 -1.36 0.98; 77% rests on samples worth 129 independent ones
450 K: E +3.1, F -4.9, S 0.205, C 0.088, lowest 0.1%, α 0.92 -1.43 0.89; 84% rests on samples worth 233 independent ones
600 K: E +4.3, F -7.7, S 0.232, C 0.099, lowest 0.1%, α 0.81 -1.32 0.73; 89% rests on samples worth 340 independent ones
750 K: E +5.6, F -10.8, S 0.254, C 0.093, lowest under 0.05%, α 0.69 -1.16 0.58; 93% rests on samples worth 415 independent ones
900 K: E +6.7, F -14.2, S 0.270, C 0.082, lowest under 0.05%, α 0.59 -1.01 0.44; 96% rests on samples worth 472 independent ones
1050 K: E +7.7, F -17.8, S 0.281, C 0.069, lowest under 0.05%, α 0.50 -0.88 0.34; 97% rests on samples worth 514 independent ones
1200 K: E +8.5, F -21.5, S 0.290, C 0.057, lowest under 0.05%, α 0.43 -0.78 0.26; 98% rests on samples worth 540 independent ones
1500 K: E +9.7, F -29.1, S 0.301, C 0.040, lowest under 0.05%, α 0.33 -0.62 0.15; 99% rests on samples worth 557 independent ones
1800 K: E +10.6, F -37.0, S 0.307, C 0.029, lowest under 0.05%, α 0.26 -0.52 0.08; 99% rests on samples worth 549 independent ones

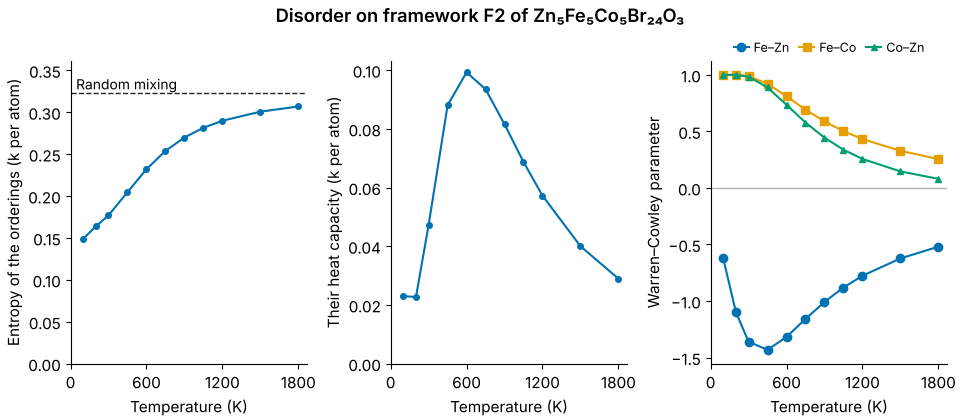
The orderings of framework F2 in equilibrium, without vibrations. Their entropy is 0.177 k per atom at 300 K and 0.270 at 900 K, against 0.322 for random mixing. A negative Warren–Cowley parameter means that unlike neighbours are commoner than by chance.

The lowest ordering of F2:
P1; a 6.454, b 6.474, c 27.783, α 92.2, β 93.2, γ 119.9
Zn 0.317 0.064 0.975
Zn 0.313 0.812 0.069
Zn 0.324 0.581 0.965
Zn 0.563 0.422 0.049
Zn 0.766 0.442 0.940
Fe 0.227 0.974 0.502
Fe 0.893 0.307 0.502
Fe 0.940 0.227 0.026
Fe 0.467 0.223 0.278
Fe 0.321 0.392 0.725
Co 0.988 0.725 0.725
Co 0.560 0.641 0.502
Co 0.801 0.890 0.279
Co 0.655 0.058 0.725
Co 0.134 0.557 0.278
Br 0.782 0.541 0.226
Br 0.007 0.075 0.778
Br 0.299 0.036 0.673
Br 0.155 0.907 0.331
Br 0.914 0.661 0.555
Br 0.867 0.950 0.449
Br 0.737 0.807 0.941
Br 0.730 0.839 0.077
Br 0.445 0.866 0.226
Br 0.680 0.413 0.778
Br 0.962 0.372 0.673
Br 0.826 0.243 0.331
Br 0.583 0.991 0.555
Br 0.537 0.290 0.449
Br 0.393 0.136 0.892
Br 0.406 0.171 0.115
Br 0.107 0.202 0.226
Br 0.345 0.748 0.778
Br 0.635 0.708 0.673
Br 0.490 0.579 0.331
Br 0.253 0.330 0.555
Br 0.207 0.620 0.449
Br 0.060 0.453 0.892
Br 0.052 0.470 0.108
O 0.258 0.312 0.005
O 0.693 0.294 0.002
O 0.231 0.773 0.002
Zn has 4 Br/O at 1.88–2.61 Å; Fe has 4 or 6 Br/O at 1.95–2.70 Å; Co has 6 Br at 2.58–2.60 Å.
Volume 23.85 Å³/atom. Energy +1.5 meV/atom.

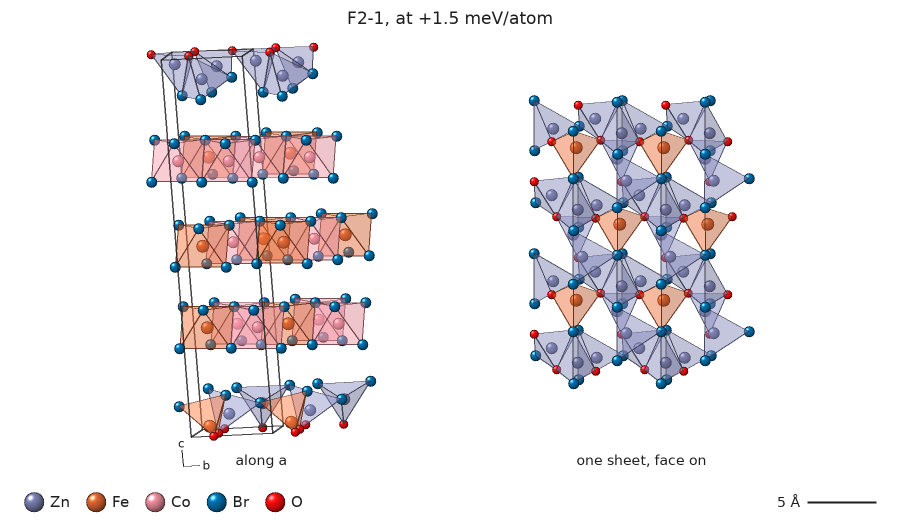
F2-1, at +1.5 meV/atom, seen along a (left) and as one sheet, face on (right), with its conventional cell outlined. Polyhedra are drawn round Zn, Fe and Co.

The special quasirandom structure of F2, relaxed:
P1; a 6.438, b 6.468, c 27.772, α 84.1, β 86.3, γ 60.2
Zn 0.737 0.268 0.725
Zn 0.100 0.115 0.278
Zn 0.071 0.602 0.725
Zn 0.500 0.192 0.068
Zn 0.663 0.554 0.939
Fe 0.416 0.692 0.501
Fe 0.254 0.799 0.023
Fe 0.767 0.782 0.277
Fe 0.433 0.449 0.278
Fe 0.815 0.579 0.051
Co 0.749 0.026 0.501
Co 0.083 0.359 0.501
Co 0.403 0.936 0.725
Co 0.734 0.930 0.975
Co 0.241 0.420 0.967
Br 0.774 0.466 0.224
Br 0.068 0.916 0.777
Br 0.739 0.956 0.672
Br 0.763 0.093 0.331
Br 0.748 0.335 0.554
Br 0.084 0.049 0.449
Br 0.060 0.182 0.945
Br 0.123 0.160 0.080
Br 0.435 0.138 0.224
Br 0.732 0.582 0.778
Br 0.408 0.625 0.672
Br 0.429 0.762 0.331
Br 0.412 0.008 0.554
Br 0.757 0.713 0.449
Br 0.746 0.850 0.892
Br 0.785 0.842 0.114
Br 0.106 0.805 0.224
Br 0.398 0.246 0.778
Br 0.076 0.288 0.672
Br 0.095 0.426 0.331
Br 0.075 0.671 0.554
Br 0.420 0.377 0.449
Br 0.388 0.530 0.891
Br 0.452 0.532 0.104
O 0.040 0.688 0.006
O 0.581 0.716 0.000
O 0.536 0.230 0.000
Zn has 4 or 6 Br/O at 1.89–2.61 Å; Fe has 5 or 6 Br/O at 1.95–2.94 Å; Co has 4 or 6 Br/O at 1.89–2.60 Å.
Volume 23.77 Å³/atom. Energy +12.7 meV/atom.

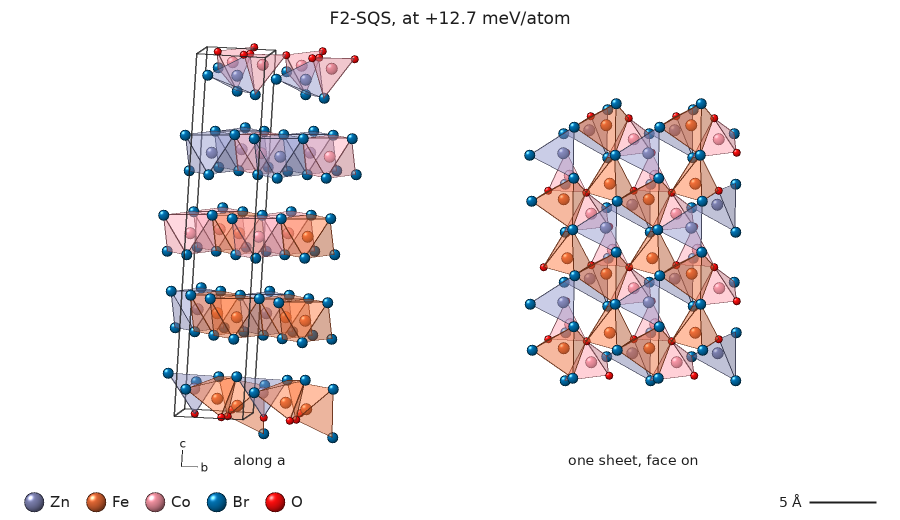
F2-SQS, at +12.7 meV/atom, seen along a (left) and as one sheet, face on (right), with its conventional cell outlined. Polyhedra are drawn round Zn, Fe and Co.

## Framework F3

Framework F3 was taken from state S278. In its cell of 42 atoms, Fe, Co and Zn share sites, which gives 756756 arrangements. With the shared sites taken as alike it has space group P1, and 1 symmetry operations map the cell on itself. 1941 distinct ones were relaxed. A lattice cluster expansion proposed most of them, by importance sampling, but every energy is the potential's own. In 6 the atoms left the framework as they relaxed.

At 300 K, kT = 0.02585 eV. For F3, the 10 largest terms g exp(−ΔE/kT), with ΔE in eV for the cell of 42 atoms above its lowest ordering, and g the number of arrangements that an ordering stands for:
9.788 × exp(−0.0075/0.02585) = 7.33
5.579 × exp(−0.0013/0.02585) = 5.305
5.045 × exp(−0.0060/0.02585) = 4.006
4.354 × exp(−0.0037/0.02585) = 3.774
3.35 × exp(−0.0000/0.02585) = 3.35
4.13 × exp(−0.0077/0.02585) = 3.062
4.359 × exp(−0.0108/0.02585) = 2.876
3.512 × exp(−0.0055/0.02585) = 2.843
3.332 × exp(−0.0059/0.02585) = 2.65
3.777 × exp(−0.0096/0.02585) = 2.603
The other 1931 orderings add 132.5.
Z = 170.3, so F = −kT ln Z = -0.1328 eV for the cell, or -3.16 meV/atom. The mean ΔE is 0.0266 eV, so S = ln Z + ⟨ΔE⟩/kT = 5.138 + 1.028 = 6.166 k for the cell, against ln 756756 = 13.537 k for a random arrangement.

At 900 K, kT = 0.07756 eV. For F3, the 10 largest terms g exp(−ΔE/kT), with ΔE in eV for the cell of 42 atoms above its lowest ordering, and g the number of arrangements that an ordering stands for:
214.1 × exp(−0.1517/0.07756) = 30.3
190 × exp(−0.1512/0.07756) = 27.05
305.2 × exp(−0.1926/0.07756) = 25.47
326.3 × exp(−0.1979/0.07756) = 25.44
924.3 × exp(−0.2934/0.07756) = 21.03
134.5 × exp(−0.1528/0.07756) = 18.76
280.6 × exp(−0.2305/0.07756) = 14.37
110.8 × exp(−0.1591/0.07756) = 14.24
78.68 × exp(−0.1338/0.07756) = 14.02
206.8 × exp(−0.2092/0.07756) = 13.94
The other 1931 orderings add 2469.
Z = 2674, so F = −kT ln Z = -0.6120 eV for the cell, or -14.57 meV/atom. The mean ΔE is 0.2666 eV, so S = ln Z + ⟨ΔE⟩/kT = 7.891 + 3.438 = 11.329 k for the cell, against ln 756756 = 13.537 k for a random arrangement.

For F3 against temperature: the mean energy and the free energy of the arrangements (meV/atom above the lowest state, without vibrations), their entropy and heat capacity (k per atom), the lowest ordering's share, and the Warren–Cowley parameters of nearest shared sites (Fe-Co, Fe-Zn, Co-Zn), which are negative where unlike neighbours are commoner than by chance. Where the atoms' sizes differ much, that shell can miss the longer bonds, and since the parameters are normalised by the overall composition they can then pass their usual bounds. An ordering's symmetry copies count as arrangements here. A random arrangement's entropy is 0.322 k per atom.
100 K: E +1.6, F +0.6, S 0.122, C 0.004, lowest 3.6%, α 1.00 0.10 1.00; 52% rests on samples worth 22 independent ones
200 K: E +1.7, F -0.5, S 0.127, C 0.022, lowest 2.6%, α 1.00 0.08 1.00; 54% rests on samples worth 25 independent ones
300 K: E +2.2, F -1.6, S 0.147, C 0.084, lowest 2.0%, α 0.98 -0.02 0.96; 60% rests on samples worth 42 independent ones
450 K: E +3.6, F -3.8, S 0.192, C 0.126, lowest 1.0%, α 0.90 -0.23 0.78; 76% rests on samples worth 122 independent ones
600 K: E +5.2, F -6.6, S 0.228, C 0.118, lowest 0.5%, α 0.80 -0.35 0.58; 87% rests on samples worth 204 independent ones
750 K: E +6.6, F -9.7, S 0.252, C 0.103, lowest 0.2%, α 0.69 -0.41 0.43; 92% rests on samples worth 279 independent ones
900 K: E +7.9, F -13.1, S 0.270, C 0.087, lowest 0.1%, α 0.59 -0.44 0.32; 95% rests on samples worth 354 independent ones
1050 K: E +8.9, F -16.6, S 0.282, C 0.071, lowest 0.1%, α 0.51 -0.45 0.24; 97% rests on samples worth 417 independent ones
1200 K: E +9.7, F -20.3, S 0.291, C 0.058, lowest under 0.05%, α 0.44 -0.45 0.18; 98% rests on samples worth 461 independent ones
1500 K: E +11.0, F -28.0, S 0.301, C 0.040, lowest under 0.05%, α 0.34 -0.43 0.11; 99% rests on samples worth 505 independent ones
1800 K: E +11.8, F -35.9, S 0.308, C 0.029, lowest under 0.05%, α 0.27 -0.41 0.07; 99% rests on samples worth 515 independent ones

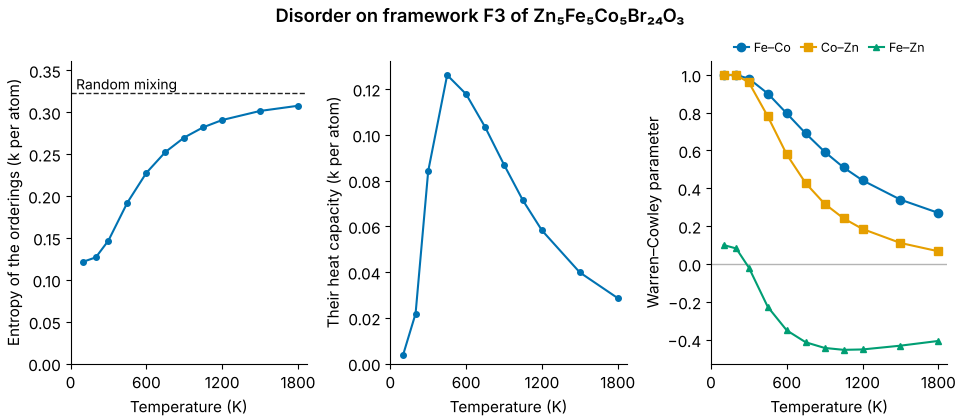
The orderings of framework F3 in equilibrium, without vibrations. Their entropy is 0.147 k per atom at 300 K and 0.270 at 900 K, against 0.322 for random mixing. A negative Warren–Cowley parameter means that unlike neighbours are commoner than by chance.

The lowest ordering of F3:
P1; a 6.438, b 6.447, c 27.725, α 91.1, β 93.9, γ 119.8
Zn 0.978 0.273 0.498
Zn 0.065 0.769 0.970
Zn 0.786 0.574 0.062
Zn 0.558 0.270 0.960
Zn 0.405 0.920 0.050
Fe 0.190 0.317 0.023
Fe 0.076 0.349 0.721
Fe 0.743 0.683 0.721
Fe 0.312 0.940 0.498
Fe 0.498 0.693 0.952
Co 0.410 0.016 0.721
Co 0.645 0.606 0.498
Co 0.876 0.538 0.274
Co 0.209 0.205 0.274
Co 0.543 0.872 0.274
Br 0.521 0.190 0.222
Br 0.764 0.362 0.774
Br 0.716 0.999 0.667
Br 0.899 0.220 0.326
Br 0.337 0.621 0.551
Br 0.622 0.922 0.445
Br 0.839 0.123 0.945
Br 0.823 0.196 0.078
Br 0.852 0.857 0.222
Br 0.102 0.031 0.774
Br 0.056 0.669 0.667
Br 0.232 0.888 0.326
Br 0.670 0.292 0.551
Br 0.952 0.589 0.445
Br 0.191 0.767 0.893
Br 0.140 0.852 0.112
Br 0.185 0.521 0.222
Br 0.434 0.703 0.774
Br 0.386 0.330 0.668
Br 0.566 0.554 0.326
Br 0.999 0.954 0.551
Br 0.290 0.260 0.445
Br 0.477 0.416 0.886
Br 0.455 0.504 0.104
O 0.302 0.096 0.003
O 0.287 0.644 0.003
O 0.751 0.598 0.993
Zn has 4 or 6 Br/O at 1.92–2.61 Å; Fe has 5 or 6 Br/O at 1.95–2.78 Å; Co has 6 Br at 2.58–2.60 Å.
Volume 23.68 Å³/atom. Energy +1.5 meV/atom.

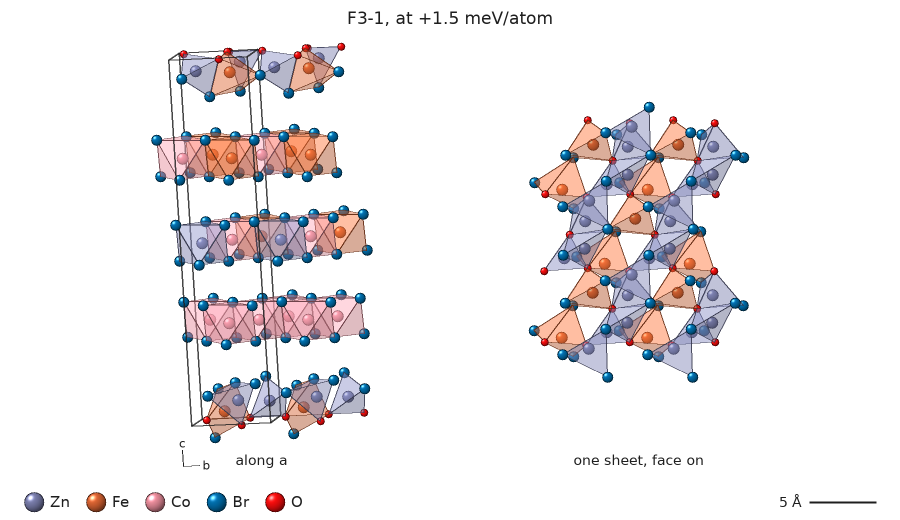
F3-1, at +1.5 meV/atom, seen along a (left) and as one sheet, face on (right), with its conventional cell outlined. Polyhedra are drawn round Zn, Fe and Co.

The special quasirandom structure of F3, relaxed:
P1; a 6.420, b 6.439, c 27.847, α 93.8, β 91.6, γ 119.7
Zn 0.687 0.810 0.975
Zn 0.467 0.122 0.724
Zn 0.133 0.455 0.724
Zn 0.053 0.683 0.502
Zn 0.087 0.604 0.951
Fe 0.971 0.583 0.279
Fe 0.305 0.249 0.279
Fe 0.800 0.789 0.725
Fe 0.443 0.223 0.941
Fe 0.316 0.506 0.049
Co 0.386 0.349 0.502
Co 0.719 0.016 0.502
Co 0.638 0.917 0.279
Co 0.244 0.943 0.029
Co 0.756 0.465 0.044
Br 0.817 0.477 0.778
Br 0.619 0.221 0.226
Br 0.987 0.272 0.332
Br 0.781 0.099 0.671
Br 0.369 0.659 0.449
Br 0.071 0.372 0.554
Br 0.888 0.165 0.055
Br 0.819 0.183 0.924
Br 0.153 0.149 0.778
Br 0.951 0.894 0.226
Br 0.326 0.941 0.332
Br 0.115 0.764 0.672
Br 0.699 0.324 0.449
Br 0.406 0.042 0.554
Br 0.208 0.792 0.106
Br 0.161 0.865 0.888
Br 0.485 0.815 0.778
Br 0.288 0.561 0.226
Br 0.657 0.610 0.332
Br 0.446 0.430 0.672
Br 0.034 0.994 0.449
Br 0.736 0.707 0.554
Br 0.578 0.518 0.116
Br 0.509 0.554 0.895
O 0.913 0.710 0.998
O 0.366 0.721 0.998
O 0.426 0.266 0.009
Zn has 4 to 6 Br/O at 1.96–2.83 Å; Fe has 4 to 6 Br/O at 1.90–2.70 Å; Co has 4 or 6 Br/O at 1.95–2.60 Å.
Volume 23.70 Å³/atom. Energy +17.7 meV/atom.

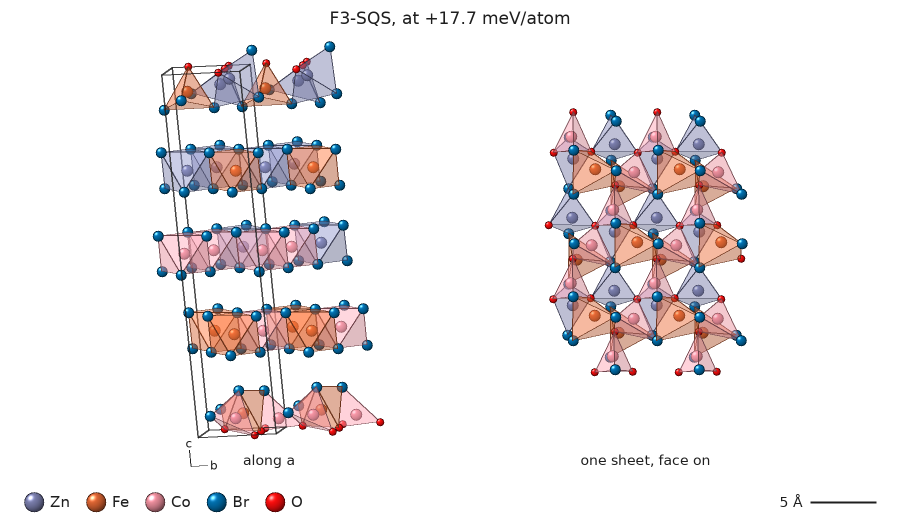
F3-SQS, at +17.7 meV/atom, seen along a (left) and as one sheet, face on (right), with its conventional cell outlined. Polyhedra are drawn round Zn, Fe and Co.

## Framework F4

Framework F4 was taken from state S3617. In its cell of 42 atoms, Fe, Co and Zn share sites, which gives 756756 arrangements. With the shared sites taken as alike it has space group P1, and 1 symmetry operations map the cell on itself. 1566 distinct ones were relaxed. A lattice cluster expansion proposed most of them, by importance sampling, but every energy is the potential's own. In 48 the atoms left the framework as they relaxed.

At 300 K, kT = 0.02585 eV. For F4, the 10 largest terms g exp(−ΔE/kT), with ΔE in eV for the cell of 42 atoms above its lowest ordering, and g the number of arrangements that an ordering stands for:
25.95 × exp(−0.0602/0.02585) = 2.525
1.029 × exp(−0.0000/0.02585) = 1.029
1 × exp(−0.0036/0.02585) = 0.8696
1 × exp(−0.0064/0.02585) = 0.7799
1 × exp(−0.0086/0.02585) = 0.7167
1 × exp(−0.0087/0.02585) = 0.7156
1 × exp(−0.0101/0.02585) = 0.6771
1 × exp(−0.0120/0.02585) = 0.6294
3.732 × exp(−0.0629/0.02585) = 0.3273
1 × exp(−0.0357/0.02585) = 0.2518
The other 1556 orderings add 5.054.
Z = 13.58, so F = −kT ln Z = -0.0674 eV for the cell, or -1.61 meV/atom. The mean ΔE is 0.0469 eV, so S = ln Z + ⟨ΔE⟩/kT = 2.608 + 1.814 = 4.422 k for the cell, against ln 756756 = 13.537 k for a random arrangement.

At 900 K, kT = 0.07756 eV. For F4, the 10 largest terms g exp(−ΔE/kT), with ΔE in eV for the cell of 42 atoms above its lowest ordering, and g the number of arrangements that an ordering stands for:
25.95 × exp(−0.0602/0.07756) = 11.94
65.74 × exp(−0.1784/0.07756) = 6.591
58.16 × exp(−0.2041/0.07756) = 4.186
37.16 × exp(−0.1755/0.07756) = 3.868
345.8 × exp(−0.3504/0.07756) = 3.773
72.03 × exp(−0.2488/0.07756) = 2.912
55.87 × exp(−0.2325/0.07756) = 2.789
73.01 × exp(−0.2567/0.07756) = 2.665
60.04 × exp(−0.2418/0.07756) = 2.659
9.568 × exp(−0.0996/0.07756) = 2.648
The other 1556 orderings add 220.1.
Z = 264.1, so F = −kT ln Z = -0.4325 eV for the cell, or -10.30 meV/atom. The mean ΔE is 0.2803 eV, so S = ln Z + ⟨ΔE⟩/kT = 5.576 + 3.614 = 9.190 k for the cell, against ln 756756 = 13.537 k for a random arrangement.

For F4 against temperature: the mean energy and the free energy of the arrangements (meV/atom above the lowest state, without vibrations), their entropy and heat capacity (k per atom), the lowest ordering's share, and the Warren–Cowley parameters of nearest shared sites (Fe-Co, Fe-Zn, Co-Zn), which are negative where unlike neighbours are commoner than by chance. Where the atoms' sizes differ much, that shell can miss the longer bonds, and since the parameters are normalised by the overall composition they can then pass their usual bounds. An ordering's symmetry copies count as arrangements here. A random arrangement's entropy is 0.322 k per atom.
100 K: E +42.3, F +41.8, S 0.049, C 0.025, lowest 29%, α 0.14 -0.41 0.23; 30% rests on samples worth 1 independent ones
200 K: E +42.7, F +41.3, S 0.079, C 0.059, lowest 14%, α 0.21 -0.39 0.18; 30% rests on samples worth 3 independent ones
300 K: E +43.2, F +40.5, S 0.105, C 0.074, lowest 7.6%, α 0.23 -0.34 0.10; 42% rests on samples worth 4 independent ones
450 K: E +44.4, F +38.9, S 0.140, C 0.100, lowest 3.2%, α 0.21 -0.25 0.04; 59% rests on samples worth 10 independent ones
600 K: E +45.7, F +36.9, S 0.171, C 0.113, lowest 1.5%, α 0.17 -0.18 0.01; 73% rests on samples worth 29 independent ones
750 K: E +47.2, F +34.5, S 0.197, C 0.118, lowest 0.7%, α 0.13 -0.15 0.00; 82% rests on samples worth 66 independent ones
900 K: E +48.8, F +31.8, S 0.219, C 0.118, lowest 0.4%, α 0.10 -0.14 0.00; 88% rests on samples worth 120 independent ones
1050 K: E +50.3, F +28.9, S 0.237, C 0.113, lowest 0.2%, α 0.07 -0.14 0.01; 91% rests on samples worth 176 independent ones
1200 K: E +51.7, F +25.7, S 0.251, C 0.104, lowest 0.1%, α 0.05 -0.14 0.03; 94% rests on samples worth 224 independent ones
1500 K: E +54.1, F +18.9, S 0.272, C 0.082, lowest 0.1%, α 0.00 -0.15 0.05; 97% rests on samples worth 285 independent ones
1800 K: E +56.0, F +11.7, S 0.285, C 0.064, lowest under 0.05%, α -0.04 -0.14 0.05; 98% rests on samples worth 314 independent ones

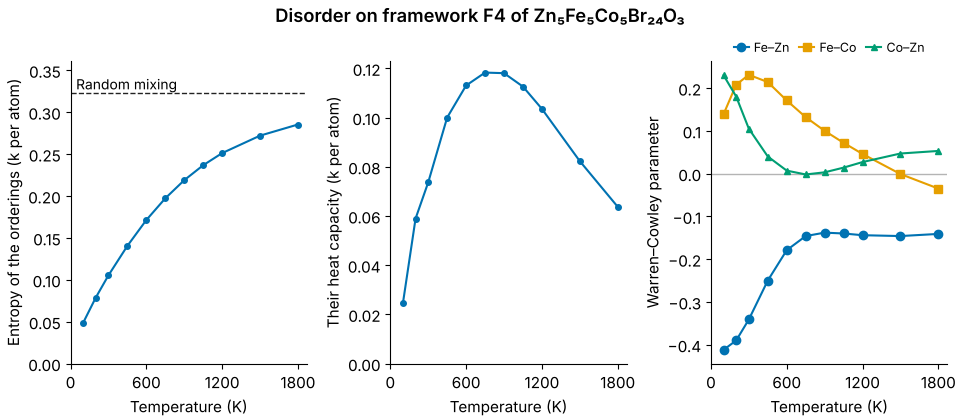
The orderings of framework F4 in equilibrium, without vibrations. Their entropy is 0.105 k per atom at 300 K and 0.219 at 900 K, against 0.322 for random mixing. A negative Warren–Cowley parameter means that unlike neighbours are commoner than by chance.

The lowest ordering of F4:
P1; a 3.856, b 9.988, c 27.407, α 89.4, β 89.2, γ 89.1
Zn 0.545 0.752 0.919
Zn 0.571 0.586 0.518
Zn 0.758 0.277 0.065
Zn 0.086 0.162 0.392
Zn 0.054 0.210 0.824
Fe 0.559 0.775 0.758
Fe 0.541 0.069 0.965
Fe 0.584 0.835 0.038
Fe 0.141 0.073 0.272
Fe 0.564 0.043 0.686
Co 0.089 0.741 0.152
Co 0.556 0.737 0.640
Co 0.597 0.631 0.269
Co 0.083 0.877 0.372
Co 0.066 0.325 0.624
Br 0.567 0.905 0.132
Br 0.559 0.309 0.686
Br 0.609 0.582 0.177
Br 0.077 0.570 0.465
Br 0.590 0.728 0.359
Br 0.549 0.353 0.824
Br 0.558 0.870 0.841
Br 0.241 0.315 0.117
Br 0.573 0.360 0.559
Br 0.564 0.802 0.555
Br 0.061 0.584 0.637
Br 0.058 0.060 0.755
Br 0.636 0.171 0.229
Br 0.551 0.326 0.986
Br 0.096 0.817 0.245
Br 0.065 0.620 0.764
Br 0.053 0.604 0.922
Br 0.070 0.071 0.619
Br 0.101 0.483 0.289
Br 0.048 0.103 0.905
Br 0.579 0.307 0.398
Br 0.024 0.050 0.038
Br 0.072 0.977 0.452
Br 0.087 0.670 0.060
O 0.543 0.878 0.972
O 0.562 0.853 0.693
O 0.100 0.040 0.338
Zn has 4 Br/O at 1.92–2.59 Å; Fe has 4 to 6 Br/O at 1.84–2.80 Å; Co has 4 or 6 Br/O at 1.86–2.77 Å.
Volume 25.13 Å³/atom. Energy +42.1 meV/atom.

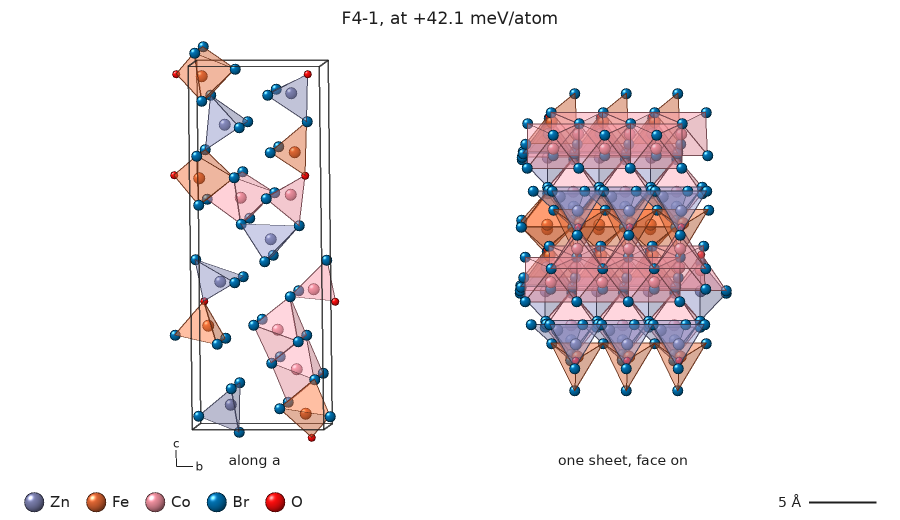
F4-1, at +42.1 meV/atom, seen along a (left) and as one sheet, face on (right), with its conventional cell outlined. Polyhedra are drawn round Zn, Fe and Co.

The special quasirandom structure of F4, relaxed:
P1; a 3.835, b 10.454, c 26.763, α 91.2, β 92.3, γ 91.6
Zn 0.616 0.267 0.249
Zn 0.712 0.239 0.369
Zn 0.771 0.721 0.939
Zn 0.031 0.806 0.609
Zn 0.950 0.757 0.396
Fe 0.569 0.243 0.082
Fe 0.072 0.250 0.845
Fe 0.556 0.942 0.032
Fe 0.098 0.787 0.170
Fe 0.629 0.974 0.306
Co 0.408 0.383 0.472
Co 0.592 0.171 0.959
Co 0.053 0.924 0.728
Co 0.566 0.338 0.723
Co 0.034 0.085 0.622
Br 0.548 0.090 0.867
Br 0.654 0.716 0.316
Br 0.594 0.402 0.818
Br 0.935 0.464 0.518
Br 0.545 0.234 0.631
Br 0.586 0.645 0.167
Br 0.605 0.162 0.167
Br 0.242 0.666 0.887
Br 0.453 0.712 0.450
Br 0.656 0.176 0.455
Br 0.215 0.404 0.381
Br 0.117 0.944 0.240
Br 0.558 0.824 0.767
Br 0.565 0.692 0.020
Br 0.062 0.163 0.750
Br 0.128 0.412 0.249
Br 0.079 0.391 0.076
Br 0.132 0.979 0.376
Br 0.070 0.478 0.704
Br 0.078 0.929 0.097
Br 0.519 0.667 0.608
Br 0.021 0.946 0.960
Br 0.047 0.966 0.543
Br 0.095 0.320 0.941
O 0.561 0.125 0.026
O 0.640 0.158 0.306
O 0.036 0.938 0.660
Zn has 4 Br/O at 1.86–2.64 Å; Fe has 4 or 6 Br/O at 1.91–2.77 Å; Co has 4 or 6 Br/O at 1.84–2.76 Å.
Volume 25.51 Å³/atom. Energy +63.1 meV/atom.

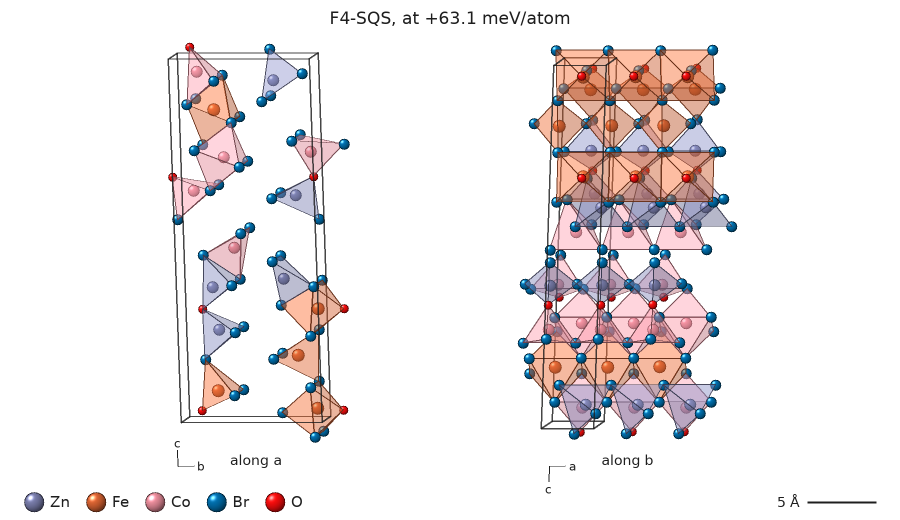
F4-SQS, at +63.1 meV/atom, seen along a (left) and along b (right), with its conventional cell outlined. Polyhedra are drawn round Zn, Fe and Co.

## Competing phases

238 phases of these elements were relaxed in the same potential. They are known or predicted structures, some with an element swapped. The lowest mixture of them with the composition Zn5Fe5Co5Br24O3, by shares of the atoms, with formation energies in eV per atom:
0.3036 of CoBr2 (P-3m1), -0.7238
0.1250 of Fe3O4 (Fd-3m), -1.6688
0.1964 of FeBr2 (R-3m), -0.8333
0.0179 of Co (P63/mmc), 0.0000
0.3571 of ZnBr2 (P42/nmc), -1.0993
The mixture's formation energy is -0.9846 and that of the lowest state of Zn5Fe5Co5Br24O3 is -0.9436 eV per atom, so the crystal lies 41.0 meV/atom above the mixture at 0 K, without zero-point energy. At 0 K in this potential, Zn5Fe5Co5Br24O3 is unstable against decomposition into CoBr2, Fe3O4, FeBr2, Co and ZnBr2. A competing phase that the list lacks would raise that height.

Other phases, with the space group that each started in, its formation energy in eV per atom and its height in meV per atom above that mixture's plane:
FeBr2 (C2/m) -0.833, 0
FeBr2 (P-3m1) -0.833, 0
CoBr2 (R-3m) -0.723, +1
ZnBr2 (I41/acd) -1.098, +1
FeBr2 (Fd-3m) -0.832, +1
ZnBr2 (I-42d) -1.098, +2
Co (P63/mmc) 0.003, +3
ZnBr2 (Pna21) -1.094, +6
ZnFe11O16 (P-4m2) -1.690, +8
Co (Fm-3m) 0.009, +9
Fe2CoO4 (Fd-3m) -1.606, +16
Fe2O3 (R-3c) -1.718, +18
ZnFe8Co3O16 (P-4m2) -1.642, +20
Fe2CoO4 (Imma) -1.600, +22
ZnFe4CoO8 (F-43m) -1.679, +24
FeCo8 (I4/mmm) -0.013, +24
ZnFe5O8 (F-43m) -1.702, +24
Zn3Fe8CoO16 (P-4m2) -1.715, +28
FeCo7 (Fm-3m) -0.013, +28
FeCo5 (Cmmm) -0.026, +28
Fe2Co13 (P-1) -0.013, +31
ZnFe2O4 (R-3m) -1.751, +32
ZnFe2O4 (Fd-3m) -1.751, +32
Zn2Fe7O12 (I41/amd) -1.713, +32
ZnFe2O4 (I41/amd) -1.751, +32
ZnFe2O4 (R3m) -1.745, +38
Fe2O3 (Ia-3) -1.697, +39
CoBr2 (I-42d) -0.673, +51
Fe2Co5 (C2/m) -0.041, +53
FeCo2 (P4/mmm) -0.057, +53
Fe3Co4 (I4/mmm) -0.087, +54
FeCo (Pm-3m) -0.110, +54
Fe2Co3 (I4/mmm) -0.077, +55
Fe3Co5 (Cmmm) -0.067, +56
ZnFe4CoO8 (R3m) -1.646, +56
Fe2O3 (Pbcn) -1.668, +68
Fe4O5 (Cmcm) -1.560, +72
Fe9Co7 (Pm-3m) -0.102, +82
Fe4Co5 (I4/mmm) -0.060, +86
Fe4Co3 (I4/mmm) -0.097, +91
Fe3Co2 (I4/mmm) -0.092, +106
Fe5O7 (C2/m) -1.586, +110
Fe5Co3 (Im-3m) -0.094, +112
Fe5Co4 (I4/mmm) -0.070, +113
FeCo2O4 (Imma) -1.461, +114
FeCo (Cmmm) -0.049, +115
FeBrO (Pmmn) -1.243, +120
ZnFe5Co6 (Immm) -0.110, +120
Fe38O39 (P-1) -1.394, +122
Fe9O10 (P-1) -1.440, +124
Fe17O18 (P-1) -1.411, +124
CoO (P63mc) -1.212, +125
FeO (Fm-3m) -1.376, +126
Fe10O11 (P-1) -1.430, +128
ZnO (P63mc) -1.772, +128
Zn4CoO5 (P3m1) -1.658, +130
ZnCo8 (I4/mmm) 0.005, +130
Fe10O11 (P-1) -1.427, +130
Zn4CoO5 (Cm) -1.656, +131
Fe8O9 (P-1) -1.438, +132
CoO (Fm-3m) -1.204, +132
Fe2Co (Cmmm) -0.086, +134
Fe10O11 (P-1) -1.423, +134
CoO (F-43m) -1.201, +136
ZnO (F-43m) -1.757, +143
Zn4FeO5 (Cm) -1.676, +145
Fe11Co5 (P4/mmm) -0.081, +145
Fe7O8 (Fm-3m) -1.431, +148
Co3O4 (Fd-3m) -1.373, +155
Co3O4 (R-3m) -1.373, +155
Co3O4 (I41/amd) -1.373, +155
ZnFe3Co4 (P4/mmm) -0.106, +158
Fe5Br12 (P1) -0.704, +159
ZnCo11O16 (P-4m2) -1.409, +160
Fe5Co2 (R-3m) -0.073, +162
ZnO (P42/mnm) -1.739, +162
FeCo2O4 (Fd-3m) -1.411, +164
ZnCo5O8 (F-43m) -1.444, +165
Zn5Co19O32 (R3m) -1.462, +166
ZnCo2O4 (Fd-3m) -1.520, +169
ZnCo2O4 (I41/amd) -1.520, +169
FeO (P42/mmc) -1.326, +175
Fe3Co (P4/mmm) -0.068, +179
Fe3Br8 (C2/m) -0.695, +184
ZnO (P63/mmc) -1.716, +184
Fe3Co (Fm-3m) -0.061, +185
Fe13O19 (C2/m) -1.532, +189
ZnCo5 (P-62m) 0.008, +196
Fe7Co2 (P-3m1) -0.056, +199
Fe5O8 (P4332) -1.569, +202
Fe4Co (I4/mmm) -0.056, +207
ZnFe2Co3 (Cmmm) -0.086, +211
FeCoO3 (R-3) -1.456, +214
Fe13Co3 (P4/mmm) -0.052, +215
FeBr3 (R-3) -0.677, +219
FeBr3 (P312) -0.676, +220
Zn3Co13 (Amm2) 0.014, +226
Fe5Co (Cmmm) -0.047, +227
ZnCo4 (I4/m) 0.015, +240
Fe6Co (R-3m) -0.039, +243
Fe5O8 (C2/m) -1.525, +246
Fe13Co2 (C2/m) -0.036, +249
Fe5O8 (R-3m) -1.522, +250
Fe7Co (Im-3m) -0.035, +252
Fe8Co (I4/mmm) -0.032, +260
FeBr3 (P21/c) -0.628, +268
FeBr3 (P1) -0.621, +276
ZnCo3 (P4/mmm) 0.001, +283
ZnFeCo2 (Fm-3m) -0.077, +287
Fe15Co (Pm-3m) -0.018, +291
ZnCo3 (Fm-3m) 0.010, +292
CoBr3 (R-3) -0.512, +302
CoBr3 (C2/m) -0.512, +303
ZnCo3 (I4/mmm) 0.025, +307
Fe5O8 (F-43m) -1.465, +307
Co2O3 (R-3c) -1.289, +316
ZnCo3 (Pm-3m) 0.043, +324
Fe (Im-3m) 0.000, +329
Fe (I4/mmm) 0.000, +329
Fe (Fmmm) 0.000, +329
Co2O3 (Pbca) -1.273, +331
Co2O3 (Pbcn) -1.253, +351
ZnCo2 (I4/mmm) -0.024, +352
Fe4CoO8 (C2/m) -1.373, +373
Fe3Co2O8 (Pmn21) -1.342, +379
ZnCo2 (P-3m1) 0.013, +388
ZnFe8 (I4/mmm) 0.017, +434
ZnFe7 (I4/mmm) 0.016, +445
Zn3Co4 (I4/mmm) -0.027, +456
ZnFeO3 (C2/c) -1.435, +461
ZnFeO3 (R-3) -1.431, +464
Co5O8 (F-43m) -1.173, +473
ZnFe5 (Cmmm) 0.018, +480
Fe (Fm-3m) 0.152, +481
ZnFeO3 (Pnma) -1.409, +487
Co5O8 (C2/m) -1.150, +495
Zn2Fe3O8 (P63mc) -1.396, +499
Zn3Fe13 (Amm2) 0.022, +500
Zn2Fe3O8 (C2/m) -1.395, +500
ZnCo (P4/nmm) -0.032, +532
FeBr4 (Pbca) -0.394, +540
ZnFe3 (Cmmm) 0.013, +542
ZnFe3 (Pm-3m) 0.021, +549
ZnCo (Fd-3m) -0.012, +551
ZnCo (P4/mmm) -0.006, +557
ZnCo4O8 (R-3m) -1.165, +567
ZnFe3 (I4/mmm) 0.041, +569
ZnCo (P-6m2) 0.010, +574
ZnCoO3 (R-3) -1.243, +586
Zn2Co3O8 (P63mc) -1.229, +590
ZnFe3O7 (R-3) -1.298, +596
ZnCoO3 (C2/c) -1.224, +606
Zn5Co4 (I4/mmm) -0.016, +610
ZnFe2 (P-3m1) 0.016, +610
Zn4Co3 (I4/mmm) -0.029, +615
Zn2Co3O8 (C2/m) -1.200, +619
Zn3Fe5 (Cmmm) 0.012, +640
Zn5Co3 (Cmmm) -0.030, +675
Zn2Fe3 (P-1) 0.029, +677
FeO2 (Pnma) -1.205, +687
Zn4Fe5 (I4/mmm) 0.010, +693
FeO2 (Pm) -1.194, +698
FeO2 (I4/m) -1.194, +699
Zn9Co4 (I-43m) -0.079, +700
Fe2CoO6 (P42/mnm) -1.154, +702
ZnFe (P4/mmm) -0.006, +722
ZnCo3O7 (R-3) -1.081, +723
FeCoO4 (P2/c) -1.109, +728
FeO2 (P-3m1) -1.141, +751
Zn5Fe4 (I4/mmm) 0.003, +775
Zn10Co3 (Fmm2) -0.083, +784
Zn3Co (Pm-3m) -0.057, +788
Zn3Co (P63/mmc) -0.055, +790
FeCoO4 (P2/m) -1.043, +794
Zn3Co (I4/mmm) -0.050, +795
Zn4Fe3 (P63/m) 0.013, +797
Zn3Fe2 (I4/mmm) -0.006, +801
Fe8O17 (P1) -1.122, +801
FeCo3O8 (P63mc) -0.995, +815
CoO2 (C2/m) -0.964, +818
FeCo2O6 (Cmce) -1.000, +819
Zn5Fe3 (Cmmm) -0.006, +822
FeCo2O6 (C2/m) -0.994, +825
Zn9Fe4 (I-43m) -0.035, +846
Zn2Fe (Cmcm) -0.011, +850
Zn11Co2 (I-43m) -0.100, +854
Zn4Co (I4/m) -0.044, +857
Zn17Co3 (P62) -0.084, +874
FeBrO2 (R-3m) -0.806, +885
Zn3Fe (Pm-3m) -0.025, +902
Zn5Co (Cmmm) -0.037, +902
Zn22Co3 (C2/m) -0.087, +905
Zn5Fe2 (P4/mbm) 0.007, +906
Zn53Co7 (P2) -0.086, +909
Zn10Fe3 (Fmm2) -0.029, +913
CoO2 (R-3m) -0.869, +914
Zn6Co (Cmcm) -0.040, +926
Zn3Fe (I4/mmm) -0.001, +926
CoO2 (Cmce) -0.836, +946
CoO2 (C2/m) -0.834, +948
Zn3Fe (P63/mmc) 0.022, +949
Zn13Fe3 (Amm2) 0.002, +979
Zn11Fe2 (I-43m) -0.020, +984
Zn13Co (C2/m) -0.061, +986
Zn5Fe (Cmmm) 0.000, +993
Zn22Fe3 (C2/m) -0.024, +1007
Zn6Fe (Fm-3m) 0.006, +1019
Zn7Fe (Fm-3m) 0.006, +1033
Zn15Co (P-6m2) -0.019, +1037
Zn13Fe (C2/m) -0.028, +1042
Zn15Fe (P-6m2) 0.006, +1083
Br2 (Cmce) 0.000, +1086
Zn (P63/mmc) 0.000, +1127
Zn (R-3m) 0.007, +1134
Zn13Fe (C2/m) 0.065, +1135
Br2 (Fddd) 0.056, +1141
Zn (Fm-3m) 0.026, +1153
Br2 (Immm) 0.234, +1320
Br2O (P-1) 0.070, +1685
Br2 (Pm-3m) 0.758, +1843
O2 (C2/m) 0.000, +2674
O2 (P41212) 0.003, +2677

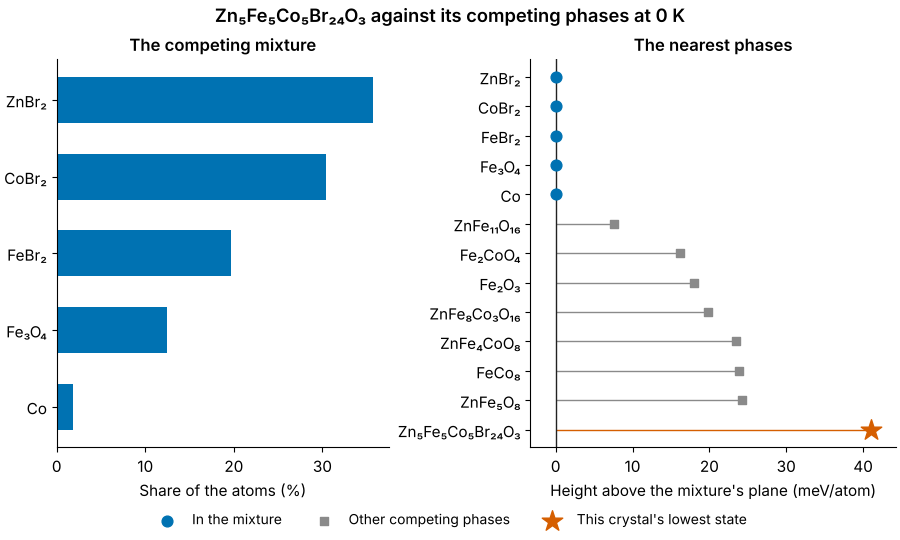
At 0 K the lowest state of Zn5Fe5Co5Br24O3 lies 41.0 meV/atom above the lowest mixture of the competing phases that were tried, which by shares of the atoms is 36% ZnBr2, 30% CoBr2, 20% FeBr2, 12% Fe3O4 and 1.8% Co. On the right, the lowest form of each nearby phase is set against a plane through the mixture's energies.

## The polymorphs against temperature

A polymorph is one ordered structure, or one framework with all its orderings, and states of nearly the same structure count as one. Its free energy is its static energy, with the free energy of its own orderings if it has any, plus harmonic vibrations, which for a framework are interpolated between those of up to three orderings. The symmetry copies of a framework's lowest ordering don't count as entropy in it, though some may remain where its symmetry wasn't found. Polymorphs don't mix: at each temperature the crystal takes the one of lowest free energy. The harmonic estimate flatters floppy frameworks, above all when hot, and knows nothing of melting. Orderings are worked out for only a few frameworks at most, so any other polymorph has no entropy of mixing, and its free energy is an upper bound.

The polymorphs in order of free energy at 300 K, with the space group (at a tolerance of its own, so it can differ from the other tables') and the volume in Å³/atom of the lowest state, and the energy in meV per atom above the products: static, and then the free energy at 100, 300, 600 and 900 K:
F1, P1, 23.69: +41.0; +40.9, +39.2, +35.4, +36.8 (orderings of one framework)
F2, P1, 23.85: +42.5; +42.0, +39.9, +36.0, +37.9 (orderings of one framework)
F3, P1, 23.68: +42.5; +42.3, +41.0, +36.8, +37.8 (orderings of one framework)
S651, P1, 24.54: +49.5; +48.5, +45.8, +41.8, +45.3
S526, P1, 23.80: +46.7; +46.8, +46.6, +46.4, +53.6
S470, P1, 24.32: +45.7; +46.2, +46.7, +47.5, +55.7
S533, P1, 23.89: +46.8; +47.0, +46.8, +46.5, +53.6
S535, P1, 23.93: +46.8; +47.1, +47.0, +46.9, +54.1
S510, P1, 23.94: +46.3; +47.0, +47.3, +47.7, +55.6 (its lowest state is S502)
S513, P1, 23.92: +46.5; +47.1, +47.4, +48.0, +55.9
S617, P1, 23.86: +48.5; +48.9, +49.0, +49.3, +56.9
S621, P1, 23.88: +48.5; +49.0, +49.0, +49.2, +56.8
S757, P1, 24.52: +53.1; +52.1, +49.4, +45.4, +48.9 (soft modes, so its free energy is rough)
S779, P1, 24.55: +54.1; +53.1, +50.4, +46.5, +50.0
S763, P1, 23.46: +53.3; +52.9, +51.9, +50.2, +56.0
S1706, P1, 23.94: +68.0; +67.4, +66.3, +64.6, +70.3
F4, P1, 25.13: +83.1; +82.0, +77.8, +70.0, +67.8 (orderings of one framework; soft modes, so its free energy is rough)

Would Zn5Fe5Co5Br24O3 split into other compounds? At each temperature in K, its lowest polymorph, that polymorph's free energy in meV per atom above the products', so that it splits where this is positive, and the reaction:
0 (static): S1, +41.0; 4 Zn5Fe5Co5Br24O3 → 17 CoBr2 + 3 Fe3O4 + 11 FeBr2 + 3 Co + 20 ZnBr2
100: F1, +40.9; 4 Zn5Fe5Co5Br24O3 → 17 CoBr2 + 3 Fe3O4 + 11 FeBr2 + 3 Co + 20 ZnBr2
200: F1, +40.1; 4 Zn5Fe5Co5Br24O3 → 17 CoBr2 + 3 Fe3O4 + 11 FeBr2 + 3 Co + 20 ZnBr2
300: F1, +39.2; 4 Zn5Fe5Co5Br24O3 → 17 CoBr2 + 3 Fe3O4 + 11 FeBr2 + 3 Co + 20 ZnBr2
450: F1, +37.6; 4 Zn5Fe5Co5Br24O3 → 17 CoBr2 + 3 Fe3O4 + 11 FeBr2 + 3 Co + 20 ZnBr2
600: F1, +35.4; 4 Zn5Fe5Co5Br24O3 → 17 CoBr2 + 3 Fe3O4 + 11 FeBr2 + 3 Co + 20 ZnBr2
750: F1, +32.5; 4 Zn5Fe5Co5Br24O3 → 17 CoBr2 + 3 Fe3O4 + 11 FeBr2 + 3 Co + 20 ZnBr2
900: F1, +36.8; 4 Zn5Fe5Co5Br24O3 → 17 CoBr2 + 3 Fe3O4 + 11 FeBr2 + 3 Co + 20 ZnBr2 (gas)

In this potential, at 100, 200, 300, 450, 600 and 750 K Zn5Fe5Co5Br24O3 is unstable, and would split into Co, CoBr2, Fe3O4, FeBr2 and ZnBr2; at 900 K it is unstable, and would split into Co, CoBr2, Fe3O4, FeBr2 and ZnBr2 gas. The products are the lowest mixture of the competing phases at each temperature, as ordered harmonic solids or ideal gases at 1 bar. There are no liquids, so a temperature at which a gas appears is rough. They form no solid solutions, which flatters a hot crystal. Nothing here says how fast it would split. Among the products at 0 K, FeBr2 and ZnBr2 came from a known structure with an element swapped. ZnBr2 had over 1% of imaginary modes in a small supercell, which were counted as real, so the products' free energy is rough.

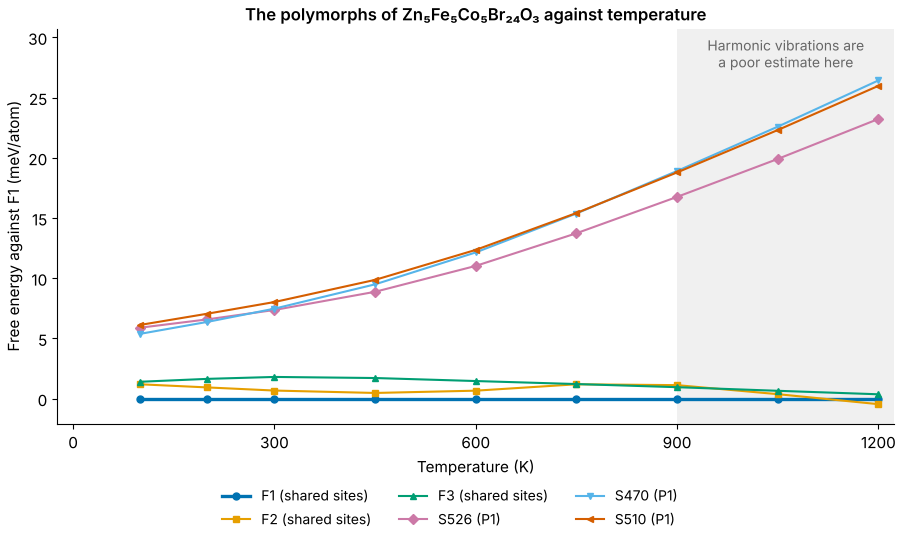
The free energies of the 6 polymorphs that come nearest to the lowest at some temperature up to 900 K, each with harmonic vibrations and any orderings of its own. The lowest is F1 from 100 to 900 K. The next is F2 at 300 K, 0.7 meV/atom higher, and F3 at 900 K, 0.9 meV/atom higher.

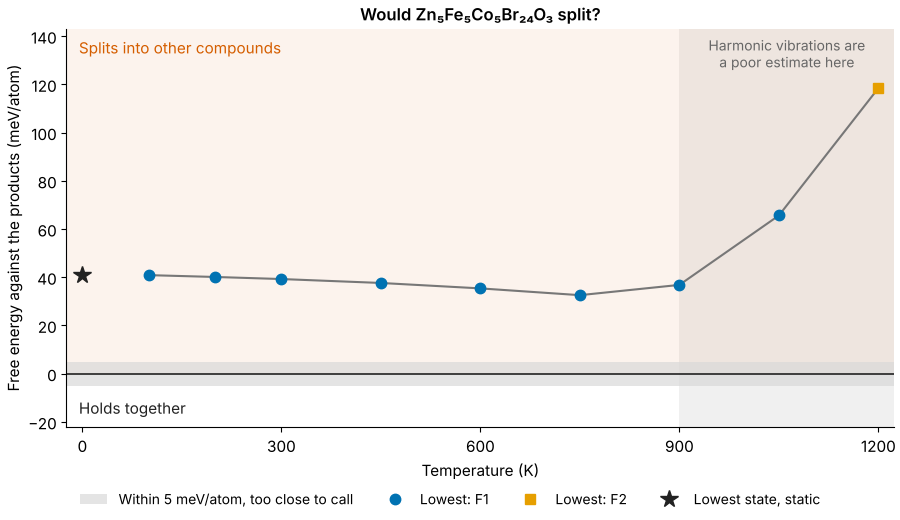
The free energy of the lowest polymorph against the lowest products at each temperature, in the learned potential with harmonic vibrations on both sides. It lies at +39.2 meV/atom at 300 K and +36.8 at 900 K. The products are Co, CoBr2, Fe3O4, FeBr2 and ZnBr2 at 300 K, and Co, CoBr2, Fe3O4, FeBr2 and ZnBr2 gas at 900 K. By 1200 K they are Co, Fe3O4, Co2Br4 gas, Fe2Br4 gas and ZnBr2 gas. They form no solid solutions, and nothing is allowed to melt.
